# The search for the structures of RbVPo3

The nominal charges in RbVPo3 are Rb +1, V +5 and Po -2. A search relaxed 10262 starts, in cells of up to 60 atoms, and found 742 distinct states, numbered from the lowest. These energies come from the open learned potential PET-MAD (pet-mad-s v1.6.0), an open potential that learned r²SCAN, not from DFT, and are for static structures at zero pressure. They are in meV per atom above the lowest state. A structure is given by its space group, its conventional cell in Å and degrees, and one atom of each site, with its Wyckoff position and fractional coordinates. Wave vectors and meshes refer to the primitive cell that was calculated, which isn't always the one printed. An atom's neighbours are those within 1.2 times the distance of its nearest, with each distance scaled by the two atoms' covalent radii, and any within the sum of those radii.

## The course of the search

Of the states, 8 lie within 5 meV/atom of the lowest, 44 within 10, 191 within 25, 447 within 50 and 727 within 100. After the first search, 3 more lineages each began from starts of their own, and then all were merged. Before the merger the first search ended at 0.0 meV/atom, and the others at +0.5, +0.9 and +0.9. Of the single starts from known types or random cells, 31 relaxed straight to the lowest state, or were merged with one that did; a search can also get there by changing other states. Within 50 meV/atom of it, starts reached 447 states, 316 of them only once and 34 twice. By the Chao1 estimate about 1422 more in that range were missed.

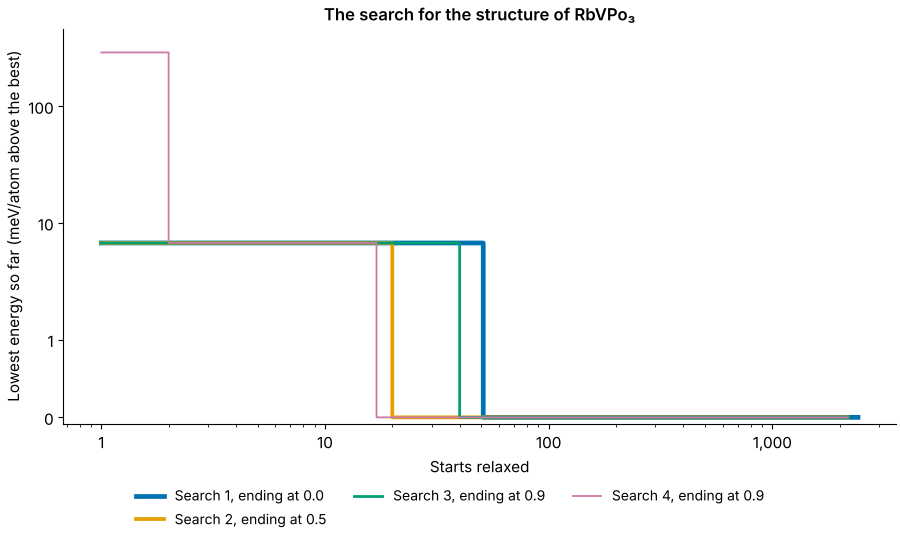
The lowest energy against the number of starts in 4 independent searches, which ended at 0.0, 0.5, 0.9 and 0.9 meV/atom above the lowest state. The curves use each state's final energy, so a curve can fall below the end that its search recorded. They were then merged, and 1,320 more starts, not shown, found nothing lower. The energy axis is linear up to 1 meV/atom and logarithmic above.

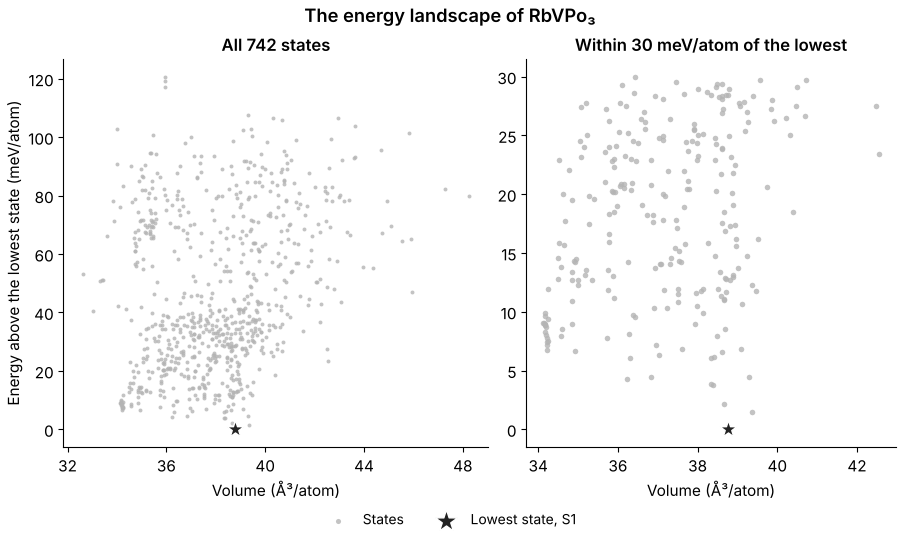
The energy and volume of the 742 states that the search relaxed fully, of which 249 lie within 30 meV/atom of the lowest. The lowest, S1, has space group P1 and 38.77 Å³/atom. Only the lower starts were followed to the end, so high states are under-counted.

## The low-lying structures

S1, with 10 atoms in the cell that was calculated:
P1; a 6.819, b 7.755, c 8.007, α 71.4, β 79.2, γ 76.9
Rb 0.344 0.794 0.840
Rb 0.711 0.098 0.159
V 0.819 0.459 0.437
V 0.234 0.433 0.564
Po 0.621 0.195 0.648
Po 0.152 0.197 0.430
Po 0.216 0.327 0.923
Po 0.839 0.565 0.077
Po 0.902 0.695 0.569
Po 0.434 0.696 0.353
Rb has 10 Po at 3.74–4.35 Å; V has 5 Po at 2.59–2.91 Å; Po–Po contacts of 3.10 Å.
Volume 38.77 Å³/atom. Energy 0.0 meV/atom.
By those neighbours, the Rb polyhedra share corners, edges and faces with one another and form a three-dimensional network; the V polyhedra share edges with one another and form chains. All the bonds between cations and anions together form a three-dimensional network.

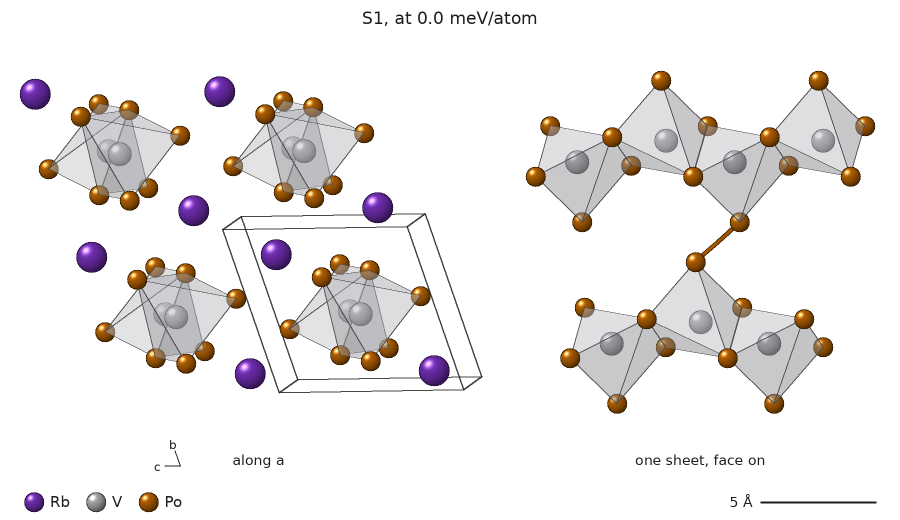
S1, at 0.0 meV/atom, seen along a (left) and as one sheet, face on (right), with its conventional cell outlined. Polyhedra are drawn round V, and the bonds of Rb are left out.

S2, with 20 atoms in the cell that was calculated:
P1; a 8.229, b 9.952, c 11.736, α 96.0, β 110.3, γ 114.2
Rb 0.638 0.998 0.258
Rb 0.217 0.512 0.962
Rb 0.179 0.809 0.533
Rb 0.545 0.296 0.829
V 0.021 0.010 0.003
V 0.506 0.510 0.500
V 0.294 0.296 0.287
V 0.805 0.795 0.786
Po 0.926 0.236 0.093
Po 0.108 0.403 0.396
Po 0.806 0.072 0.798
Po 0.694 0.838 0.537
Po 0.734 0.735 0.993
Po 0.398 0.571 0.699
Po 0.423 0.245 0.099
Po 0.591 0.573 0.298
Po 0.210 0.900 0.896
Po 0.875 0.559 0.688
Po 0.118 0.969 0.252
Po 0.515 0.234 0.490
Rb has 8 or 10 Po at 3.66–4.38 Å; V has 6 Po at 2.73–2.89 Å; V–V contacts of 2.58–2.61 Å; Po–Po contacts of 3.23–3.24 Å.
Volume 39.35 Å³/atom. Energy +1.5 meV/atom.
By those neighbours, the Rb polyhedra share corners and faces with one another and form a three-dimensional network; the V polyhedra share faces with one another and form chains. All the bonds between cations and anions together form a three-dimensional network.

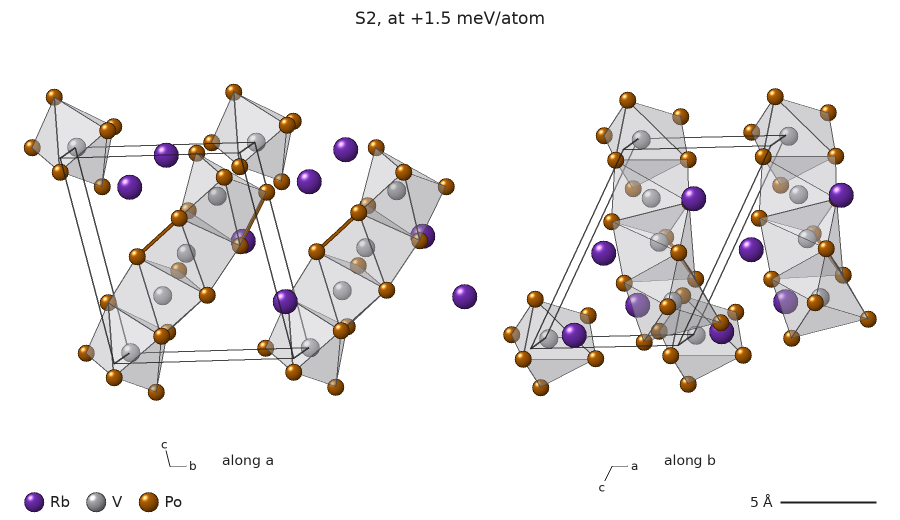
S2, at +1.5 meV/atom, seen along a (left) and along b (right), with its conventional cell outlined. Polyhedra are drawn round V, and the bonds of Rb are left out.

S3, with 10 atoms in the cell that was calculated:
P1; a 6.814, b 7.743, c 7.991, α 71.5, β 79.4, γ 77.0
Rb 0.868 0.848 0.291
Rb 0.233 0.152 0.610
V 0.756 0.487 0.014
V 0.343 0.512 0.887
Po 0.362 0.620 0.526
Po 0.738 0.381 0.373
Po 0.425 0.750 0.020
Po 0.957 0.749 0.802
Po 0.144 0.250 0.099
Po 0.675 0.250 0.880
Rb has 10 Po at 3.74–4.35 Å; V has 5 Po at 2.59–2.92 Å; Po–Po contacts of 3.10 Å.
Volume 38.67 Å³/atom. Energy +2.2 meV/atom.
By those neighbours, the Rb polyhedra share corners, edges and faces with one another and form a three-dimensional network; the V polyhedra share edges with one another and form chains. All the bonds between cations and anions together form a three-dimensional network.

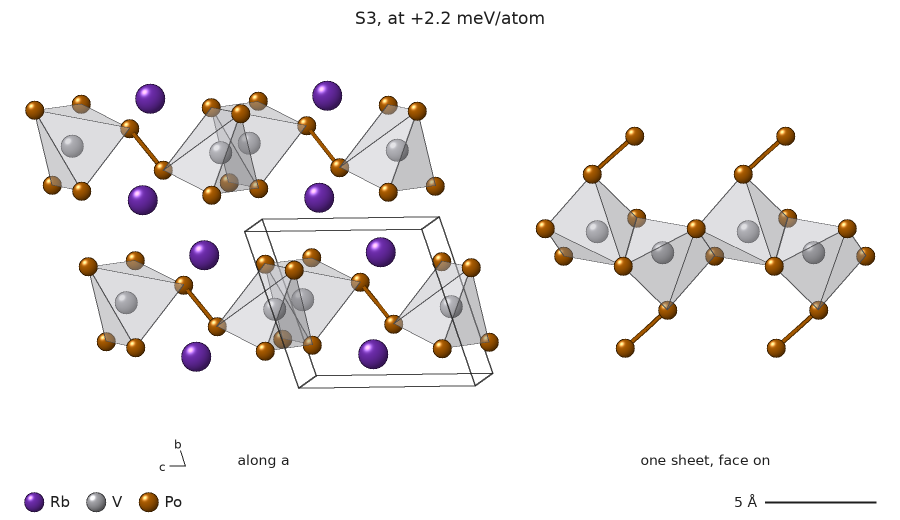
S3, at +2.2 meV/atom, seen along a (left) and as one sheet, face on (right), with its conventional cell outlined. Polyhedra are drawn round V, and the bonds of Rb are left out.

S4, with 25 atoms in the cell that was calculated:
P1; a 7.968, b 7.992, c 17.753, α 78.8, β 79.7, γ 60.4
Rb 0.568 0.928 0.795
Rb 0.657 0.044 0.398
Rb 0.858 0.239 0.966
Rb 0.946 0.326 0.595
Rb 0.154 0.308 0.194
V 0.311 0.739 0.342
V 0.487 0.665 0.157
V 0.230 0.571 0.834
V 0.257 0.650 0.663
V 0.272 0.717 0.518
Po 0.142 0.545 0.419
Po 0.640 0.527 0.415
Po 0.142 0.057 0.403
Po 0.398 0.754 0.003
Po 0.594 0.930 0.068
Po 0.198 0.504 0.981
Po 0.448 0.340 0.585
Po 0.922 0.844 0.597
Po 0.440 0.850 0.592
Po 0.579 0.433 0.772
Po 0.077 0.425 0.772
Po 0.068 0.932 0.784
Po 0.663 0.295 0.178
Po 0.128 0.811 0.214
Po 0.641 0.766 0.253
Rb has 9 to 12 Po at 3.77–4.58 Å; V has 4 to 6 Po at 2.55–3.07 Å; V–V contacts of 2.53 Å; Po–Po contacts of 3.03–3.23 Å.
Volume 38.39 Å³/atom. Energy +3.8 meV/atom.
By those neighbours, the Rb polyhedra share corners, edges and faces with one another and form a three-dimensional network; the V polyhedra share edges and faces with one another and form isolated groups. All the bonds between cations and anions together form a three-dimensional network.

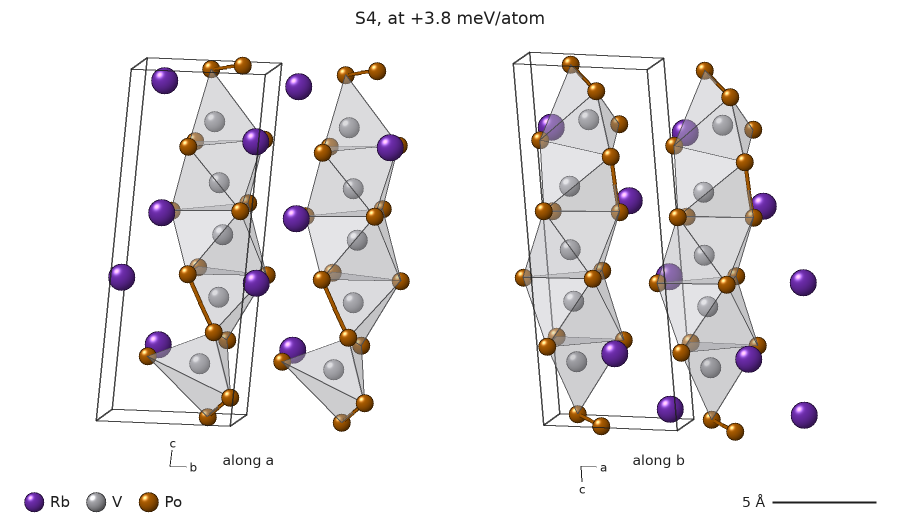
S4, at +3.8 meV/atom, seen along a (left) and along b (right), with its conventional cell outlined. Polyhedra are drawn round V, and the bonds of Rb are left out.

S5, with 20 atoms in the cell that was calculated:
P1; a 8.007, b 10.715, c 10.782, α 68.0, β 68.3, γ 68.1
Rb 0.428 0.127 0.630
Rb 0.304 0.710 0.792
Rb 0.185 0.871 0.372
Rb 0.807 0.289 0.211
V 0.801 0.893 0.105
V 0.813 0.394 0.608
V 0.798 0.109 0.893
V 0.814 0.608 0.391
Po 0.508 0.500 0.500
Po 0.661 0.897 0.392
Po 0.511 0.131 0.131
Po 0.487 0.326 0.823
Po 0.107 0.000 0.000
Po 0.952 0.103 0.607
Po 0.101 0.365 0.372
Po 0.127 0.675 0.174
Po 0.976 0.325 0.826
Po 0.635 0.674 0.177
Po 0.835 0.636 0.629
Po 0.773 0.869 0.868
Rb has 8 or 9 Po at 3.72–4.41 Å; V has 6 Po at 2.75–2.90 Å; V–V contacts of 2.57–2.58 Å; Po–Po contacts of 3.23 Å.
Volume 38.33 Å³/atom. Energy +3.9 meV/atom.
By those neighbours, the Rb polyhedra share corners, edges and faces with one another and form a three-dimensional network; the V polyhedra share faces with one another and form chains. All the bonds between cations and anions together form a three-dimensional network.

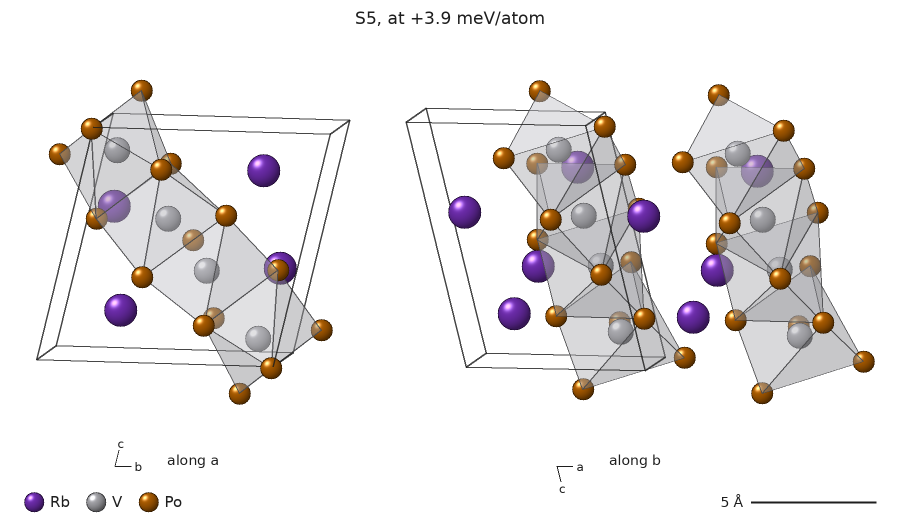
S5, at +3.9 meV/atom, seen along a (left) and along b (right), with its conventional cell outlined. Polyhedra are drawn round V, and the bonds of Rb are left out.

S6, with 10 atoms in the cell that was calculated:
P1; a 6.531, b 7.404, c 7.664, α 87.5, β 87.1, γ 78.4
Rb 0.297 0.750 0.608
Rb 0.703 0.249 0.392
V 0.564 0.790 0.083
V 0.436 0.209 0.918
Po 0.254 0.059 0.182
Po 0.747 0.942 0.818
Po 0.179 0.273 0.669
Po 0.821 0.725 0.331
Po 0.280 0.563 0.095
Po 0.719 0.439 0.904
Rb has 10 Po at 3.76–4.24 Å; V has 5 Po at 2.57–2.97 Å; Po–Po contacts of 3.13 Å.
Volume 36.24 Å³/atom. Energy +4.3 meV/atom.
By those neighbours, the Rb polyhedra share corners, edges and faces with one another and form a three-dimensional network; the V polyhedra share edges with one another and form chains. All the bonds between cations and anions together form a three-dimensional network.

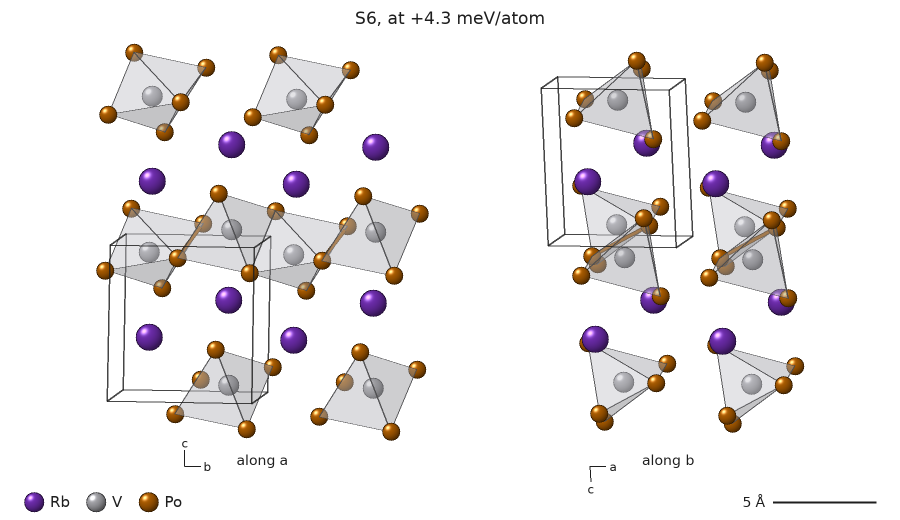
S6, at +4.3 meV/atom, seen along a (left) and along b (right), with its conventional cell outlined. Polyhedra are drawn round V, and the bonds of Rb are left out.

S7, with 40 atoms in the cell that was calculated:
P1; a 9.907, b 11.875, c 15.186, α 96.4, β 100.9, γ 113.6
Rb 0.172 0.733 0.183
Rb 0.106 0.034 0.626
Rb 0.014 0.474 0.825
Rb 0.564 0.181 0.853
Rb 0.688 0.749 0.686
Rb 0.600 0.030 0.127
Rb 0.512 0.466 0.323
Rb 0.064 0.182 0.355
V 0.990 0.997 0.007
V 0.486 0.499 0.004
V 0.700 0.711 0.003
V 0.205 0.212 0.009
V 0.456 0.962 0.505
V 0.952 0.467 0.504
V 0.235 0.746 0.502
V 0.739 0.249 0.508
Po 0.166 0.910 0.409
Po 0.449 0.607 0.857
Po 0.922 0.200 0.005
Po 0.231 0.457 0.082
Po 0.137 0.012 0.870
Po 0.275 0.306 0.849
Po 0.905 0.899 0.162
Po 0.561 0.697 0.146
Po 0.737 0.104 0.648
Po 0.525 0.307 0.091
Po 0.959 0.751 0.930
Po 0.773 0.510 0.010
Po 0.674 0.909 0.916
Po 0.955 0.608 0.364
Po 0.428 0.193 0.501
Po 0.721 0.462 0.582
Po 0.638 0.020 0.376
Po 0.774 0.305 0.340
Po 0.408 0.899 0.669
Po 0.061 0.695 0.638
Po 0.245 0.101 0.157
Po 0.036 0.312 0.598
Po 0.466 0.748 0.424
Po 0.266 0.518 0.510
Rb has 8 to 10 Po at 3.68–4.42 Å; V has 6 Po at 2.73–2.90 Å; V–V contacts of 2.57–2.62 Å; Po–Po contacts of 3.22–3.23 Å.
Volume 39.30 Å³/atom. Energy +4.5 meV/atom.
By those neighbours, the Rb polyhedra share corners, edges and faces with one another and form a three-dimensional network; the V polyhedra share faces with one another and form chains. All the bonds between cations and anions together form a three-dimensional network.

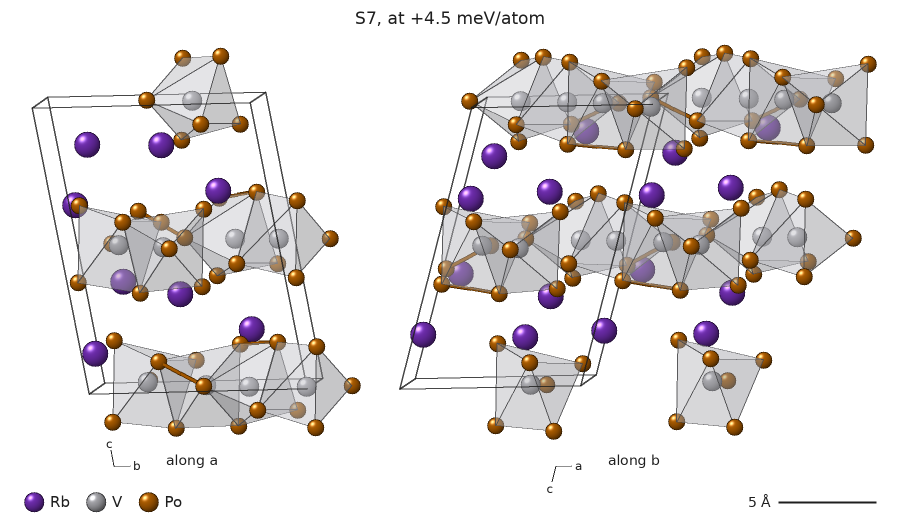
S7, at +4.5 meV/atom, seen along a (left) and along b (right), with its conventional cell outlined. Polyhedra are drawn round V, and the bonds of Rb are left out.

S8, with 50 atoms in the cell that was calculated:
P1; a 7.953, b 13.799, c 17.362, α 104.9, β 90.2, γ 90.1
Rb 0.500 0.744 0.788
Rb 0.500 0.621 0.404
Rb 0.935 0.002 0.003
Rb 0.010 0.848 0.600
Rb 0.991 0.730 0.212
Rb 0.004 0.243 0.782
Rb 0.004 0.125 0.410
Rb 0.416 0.522 0.005
Rb 0.496 0.351 0.595
Rb 0.494 0.224 0.215
V 0.007 0.427 0.328
V 0.000 0.366 0.145
V 0.521 0.098 0.840
V 0.505 0.040 0.674
V 0.484 0.972 0.490
V 0.518 0.928 0.332
V 0.514 0.882 0.150
V 0.991 0.588 0.844
V 0.000 0.541 0.669
V 0.004 0.485 0.485
Po 0.761 0.868 0.413
Po 0.003 0.625 0.401
Po 0.748 0.369 0.405
Po 0.649 0.776 0.001
Po 0.814 0.352 0.002
Po 0.559 0.171 0.999
Po 0.746 0.095 0.589
Po 0.499 0.847 0.596
Po 0.754 0.601 0.590
Po 0.508 0.249 0.782
Po 0.774 0.992 0.784
Po 0.258 0.994 0.795
Po 0.763 0.984 0.221
Po 0.502 0.730 0.212
Po 0.752 0.475 0.219
Po 0.263 0.370 0.406
Po 0.503 0.122 0.411
Po 0.243 0.864 0.398
Po 0.155 0.269 0.998
Po 0.404 0.943 0.017
Po 0.951 0.613 0.996
Po 0.253 0.600 0.595
Po 0.999 0.350 0.590
Po 0.248 0.095 0.595
Po 0.002 0.745 0.793
Po 0.252 0.488 0.788
Po 0.739 0.488 0.777
Po 0.250 0.475 0.211
Po 0.999 0.223 0.214
Po 0.260 0.981 0.227
Rb has 9 to 12 Po at 3.68–4.64 Å (uncounted ones from 4.53); V has 4 to 6 Po at 2.54–3.09 Å; V–V contacts of 2.65–2.79 Å; Po–Po contacts of 2.95–3.21 Å.
Volume 36.83 Å³/atom. Energy +4.5 meV/atom.
By those neighbours, the Rb polyhedra share corners, edges and faces with one another and form a three-dimensional network; the V polyhedra share faces with one another and form isolated groups. All the bonds between cations and anions together form a three-dimensional network.

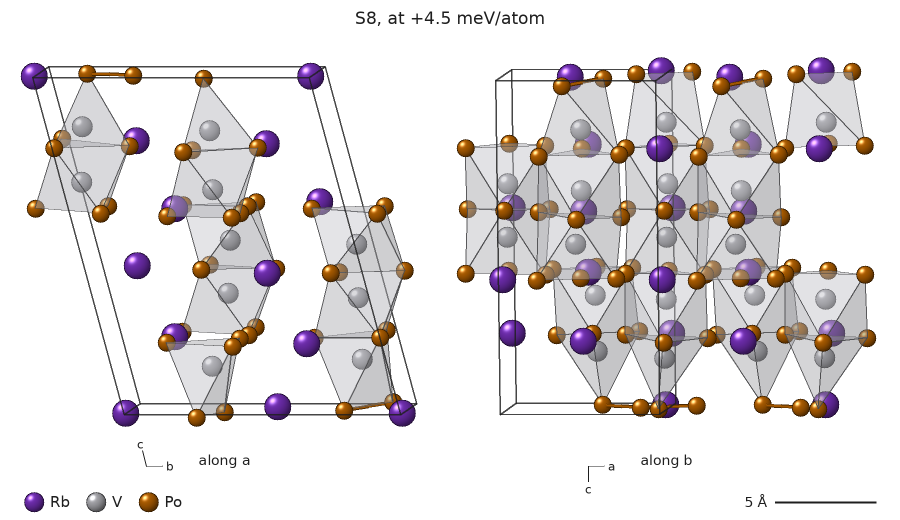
S8, at +4.5 meV/atom, seen along a (left) and along b (right), with its conventional cell outlined. Polyhedra are drawn round V, and the bonds of Rb are left out.

S9, with 20 atoms in the cell that was calculated:
P1; a 7.938, b 10.166, c 11.170, α 98.6, β 108.4, γ 110.4
Rb 0.622 0.804 0.487
Rb 0.592 0.391 0.306
Rb 0.139 0.581 0.747
Rb 0.653 0.999 0.959
V 0.780 0.583 0.005
V 0.273 0.081 0.501
V 0.988 0.795 0.218
V 0.483 0.299 0.718
Po 0.675 0.188 0.592
Po 0.642 0.610 0.742
Po 0.041 0.838 0.991
Po 0.376 0.000 0.284
Po 0.584 0.696 0.127
Po 0.108 0.767 0.480
Po 0.211 0.042 0.724
Po 0.391 0.362 0.938
Po 0.903 0.032 0.314
Po 0.866 0.352 0.904
Po 0.251 0.347 0.502
Po 0.028 0.534 0.211
Rb has 6 to 9 Po at 3.64–4.31 Å; V has 6 Po at 2.75–2.93 Å; V–V contacts of 2.55–2.61 Å; Po–Po contacts of 3.21–3.23 Å.
Volume 38.35 Å³/atom. Energy +6.0 meV/atom.
By those neighbours, the Rb polyhedra share corners and edges with one another and form a three-dimensional network; the V polyhedra share faces with one another and form chains. All the bonds between cations and anions together form a three-dimensional network.

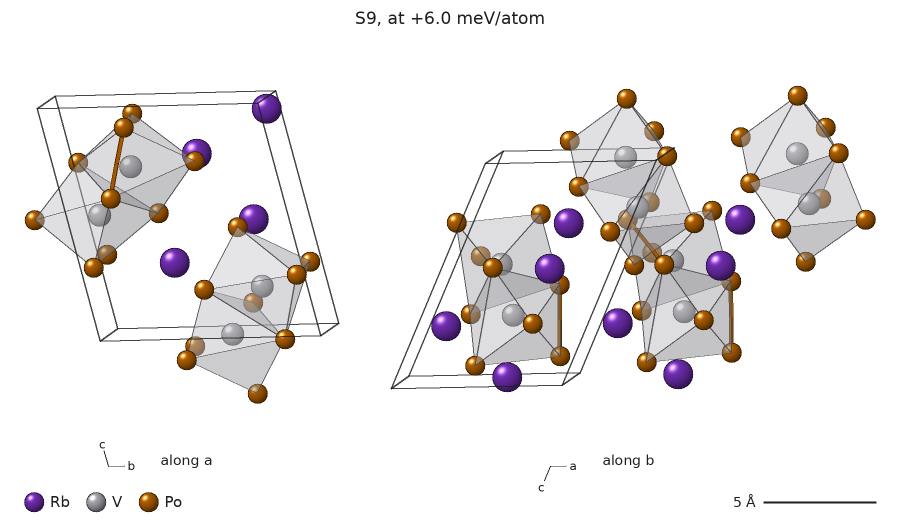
S9, at +6.0 meV/atom, seen along a (left) and along b (right), with its conventional cell outlined. Polyhedra are drawn round V, and the bonds of Rb are left out.

S10, with 10 atoms in the cell that was calculated:
P1; a 6.517, b 7.417, c 7.673, α 87.6, β 86.8, γ 78.8
Rb 0.796 0.249 0.108
Rb 0.205 0.751 0.891
V 0.936 0.708 0.418
V 0.063 0.291 0.583
Po 0.321 0.229 0.829
Po 0.680 0.771 0.171
Po 0.245 0.441 0.316
Po 0.780 0.062 0.595
Po 0.755 0.559 0.684
Po 0.218 0.939 0.404
Rb has 10 Po at 3.77–4.24 Å; V has 5 Po at 2.57–2.98 Å; Po–Po contacts of 3.13 Å.
Volume 36.31 Å³/atom. Energy +6.0 meV/atom.
By those neighbours, the Rb polyhedra share corners, edges and faces with one another and form a three-dimensional network; the V polyhedra share edges with one another and form chains. All the bonds between cations and anions together form a three-dimensional network.

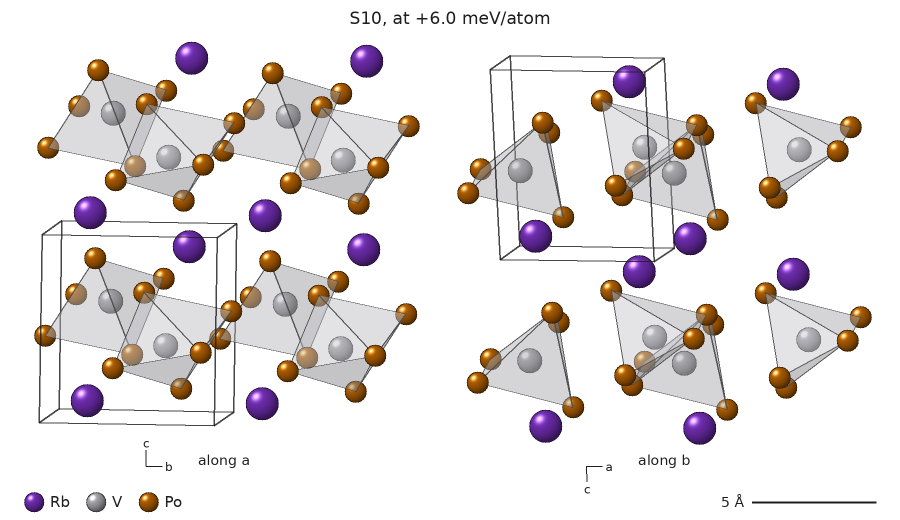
S10, at +6.0 meV/atom, seen along a (left) and along b (right), with its conventional cell outlined. Polyhedra are drawn round V, and the bonds of Rb are left out.

S11, with 20 atoms in the cell that was calculated:
P1; a 7.965, b 10.119, c 11.215, α 98.6, β 107.3, γ 111.6
Rb 0.622 0.808 0.490
Rb 0.592 0.403 0.312
Rb 0.165 0.594 0.754
Rb 0.612 0.047 0.011
V 0.782 0.577 0.997
V 0.278 0.078 0.494
V 0.989 0.789 0.211
V 0.485 0.293 0.711
Po 0.681 0.194 0.582
Po 0.655 0.609 0.739
Po 0.041 0.845 0.988
Po 0.382 0.001 0.278
Po 0.591 0.693 0.124
Po 0.109 0.762 0.471
Po 0.210 0.033 0.716
Po 0.394 0.355 0.935
Po 0.913 0.029 0.318
Po 0.865 0.346 0.893
Po 0.256 0.347 0.506
Po 0.023 0.527 0.200
Rb has 7 to 9 Po at 3.64–4.20 Å; V has 6 Po at 2.75–2.91 Å; V–V contacts of 2.57–2.61 Å; Po–Po contacts of 3.22–3.24 Å.
Volume 38.40 Å³/atom. Energy +6.2 meV/atom.
By those neighbours, the Rb polyhedra share corners, edges and faces with one another and form a three-dimensional network; the V polyhedra share faces with one another and form chains. All the bonds between cations and anions together form a three-dimensional network.

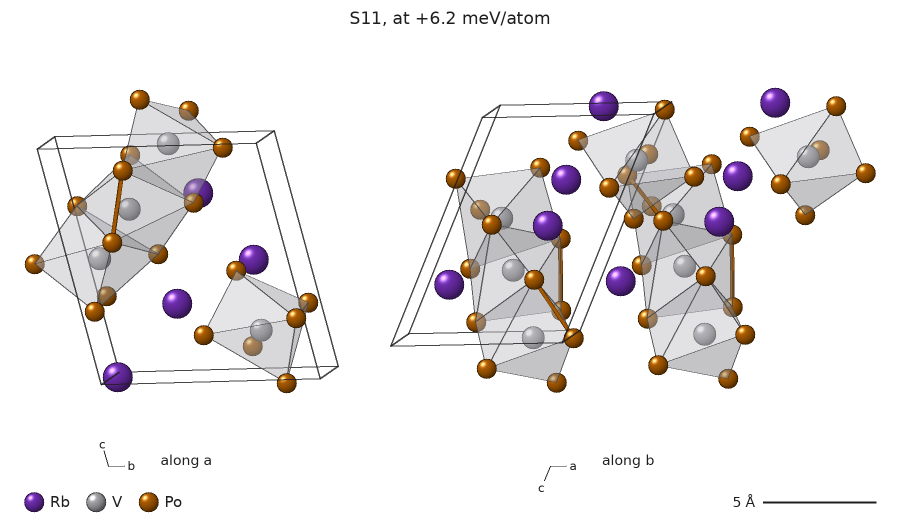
S11, at +6.2 meV/atom, seen along a (left) and along b (right), with its conventional cell outlined. Polyhedra are drawn round V, and the bonds of Rb are left out.

S12, with 25 atoms in the cell that was calculated:
P1; a 7.902, b 8.011, c 17.348, α 77.5, β 89.8, γ 60.5
Rb 0.239 0.474 0.791
Rb 0.122 0.708 0.406
Rb 0.929 0.098 0.992
Rb 0.853 0.250 0.596
Rb 0.740 0.491 0.218
V 0.452 0.036 0.323
V 0.384 0.195 0.150
V 0.599 0.758 0.842
V 0.536 0.882 0.667
V 0.470 0.011 0.508
Po 0.632 0.686 0.416
Po 0.618 0.200 0.401
Po 0.130 0.194 0.403
Po 0.416 0.124 0.997
Po 0.211 0.527 0.027
Po 0.648 0.661 0.996
Po 0.846 0.770 0.588
Po 0.340 0.765 0.590
Po 0.339 0.273 0.598
Po 0.747 0.971 0.785
Po 0.746 0.464 0.780
Po 0.238 0.968 0.786
Po 0.744 0.979 0.214
Po 0.229 0.985 0.211
Po 0.260 0.456 0.237
Rb has 9 to 12 Po at 3.74–4.37 Å; V has 4 to 6 Po at 2.54–3.08 Å; V–V contacts of 2.69 Å; Po–Po contacts of 2.98–3.23 Å.
Volume 37.03 Å³/atom. Energy +6.4 meV/atom.
By those neighbours, the Rb polyhedra share corners, edges and faces with one another and form a three-dimensional network; the V polyhedra share faces with one another and form isolated groups. All the bonds between cations and anions together form a three-dimensional network.

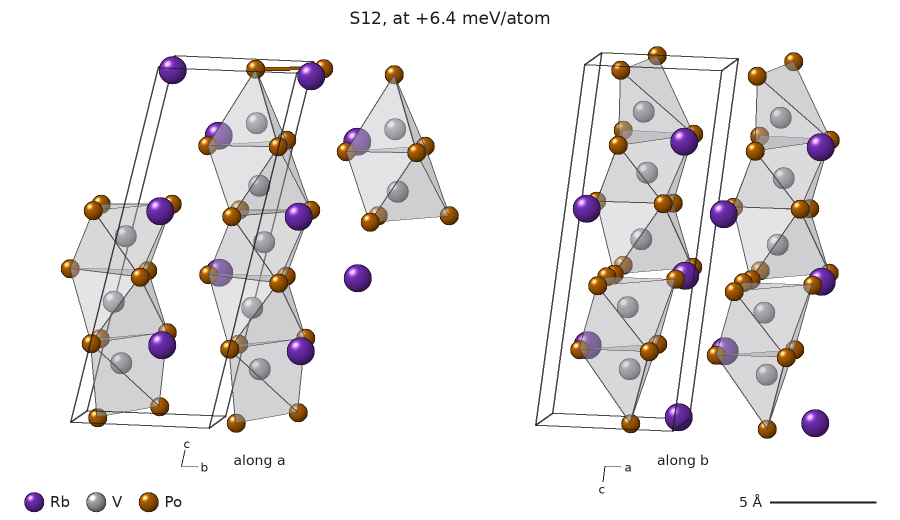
S12, at +6.4 meV/atom, seen along a (left) and along b (right), with its conventional cell outlined. Polyhedra are drawn round V, and the bonds of Rb are left out.

S13, with 30 atoms in the cell that was calculated:
P1; a 7.951, b 11.464, c 13.918, α 104.2, β 90.0, γ 109.0
Rb 0.432 0.849 0.132
Rb 0.319 0.509 0.732
Rb 0.554 0.141 0.854
Rb 0.924 0.836 0.622
Rb 0.782 0.504 0.246
Rb 0.085 0.175 0.359
V 0.859 0.721 0.952
V 0.512 0.032 0.496
V 0.098 0.240 0.037
V 0.399 0.755 0.430
V 0.980 0.968 0.990
V 0.612 0.280 0.551
Po 0.585 0.495 0.982
Po 0.930 0.485 0.901
Po 0.194 0.494 0.088
Po 0.164 0.830 0.881
Po 0.422 0.834 0.620
Po 0.658 0.828 0.882
Po 0.803 0.150 0.109
Po 0.307 0.159 0.609
Po 0.322 0.160 0.109
Po 0.580 0.501 0.505
Po 0.308 0.512 0.333
Po 0.809 0.508 0.686
Po 0.705 0.868 0.378
Po 0.929 0.845 0.138
Po 0.182 0.850 0.370
Po 0.820 0.168 0.612
Po 0.055 0.141 0.850
Po 0.578 0.169 0.359
Rb has 10 or 11 Po at 3.79–4.53 Å (uncounted ones from 4.63); V has 4 to 6 Po at 2.55–3.09 Å; V–V contacts of 2.60–2.84 Å; Po–Po contacts of 2.99–3.07 Å.
Volume 38.61 Å³/atom. Energy +6.5 meV/atom.
By those neighbours, the Rb polyhedra share corners, edges and faces with one another and form a three-dimensional network; the V polyhedra share faces with one another and form isolated groups. All the bonds between cations and anions together form a three-dimensional network.

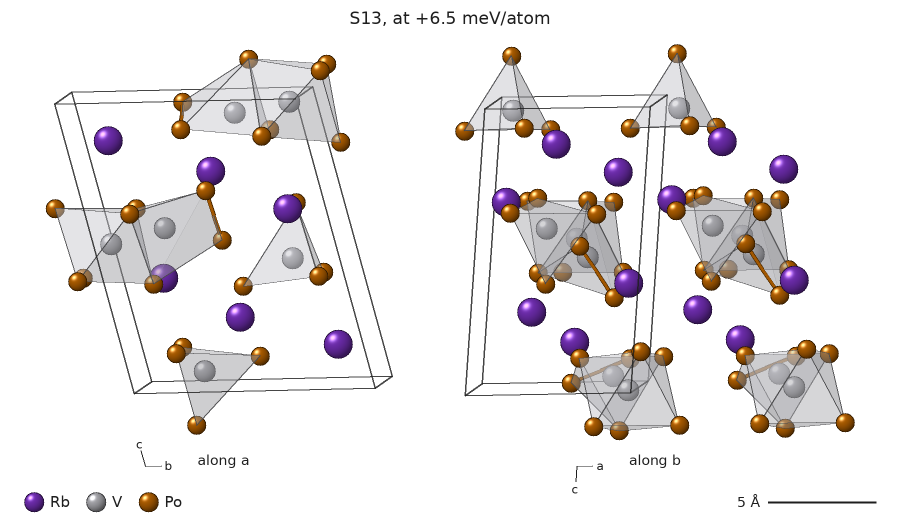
S13, at +6.5 meV/atom, seen along a (left) and along b (right), with its conventional cell outlined. Polyhedra are drawn round V, and the bonds of Rb are left out.

S14, with 30 atoms in the cell that was calculated:
P1; a 8.121, b 10.155, c 14.562, α 75.7, β 73.8, γ 66.9
Rb 0.030 0.135 0.800
Rb 0.985 0.850 0.202
Rb 0.384 0.817 0.464
Rb 0.293 0.490 0.866
Rb 0.664 0.487 0.134
Rb 0.650 0.211 0.521
V 0.937 0.521 0.491
V 0.867 0.650 0.689
V 0.358 0.183 0.171
V 0.219 0.335 0.318
V 0.725 0.796 0.836
V 0.430 0.998 0.998
Po 0.864 0.806 0.492
Po 0.133 0.218 0.515
Po 0.661 0.511 0.639
Po 0.190 0.445 0.625
Po 0.282 0.547 0.371
Po 0.816 0.515 0.346
Po 0.199 0.474 0.134
Po 0.470 0.876 0.185
Po 0.073 0.131 0.312
Po 0.570 0.155 0.292
Po 0.626 0.180 0.007
Po 0.109 0.187 0.050
Po 0.542 0.103 0.804
Po 0.808 0.506 0.869
Po 0.358 0.799 0.947
Po 0.830 0.814 0.991
Po 0.032 0.821 0.711
Po 0.520 0.864 0.693
Rb has 11 or 12 Po at 3.68–4.53 Å; V has 6 Po at 2.59–3.03 Å; V–V contacts of 2.63–2.68 Å.
Volume 34.93 Å³/atom. Energy +6.7 meV/atom.
By those neighbours, the Rb polyhedra share corners and faces with one another and form a three-dimensional network; the V polyhedra share faces with one another and form chains. All the bonds between cations and anions together form a three-dimensional network.

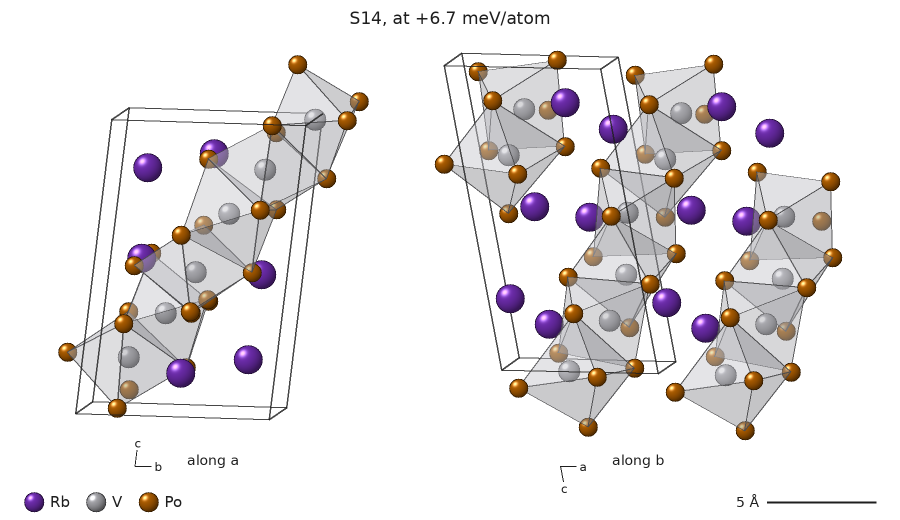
S14, at +6.7 meV/atom, seen along a (left) and along b (right), with its conventional cell outlined. Polyhedra are drawn round V, and the bonds of Rb are left out.

S15, with 10 atoms in the cell that was calculated:
P1; a 6.188, b 7.936, c 8.010, α 60.4, β 90.0, γ 89.8
Rb 0.251 0.824 0.851
Rb 0.752 0.175 0.149
V 0.504 0.549 0.499
V 0.000 0.452 0.501
Po 0.252 0.337 0.824
Po 0.220 0.831 0.342
Po 0.752 0.661 0.175
Po 0.783 0.674 0.658
Po 0.719 0.169 0.659
Po 0.283 0.326 0.342
Rb has 12 Po at 3.74–4.07 Å; V has 6 Po at 2.62–2.97 Å.
Volume 34.22 Å³/atom. Energy +6.7 meV/atom.
By those neighbours, the Rb polyhedra share corners and faces with one another and form a three-dimensional network; the V polyhedra share faces with one another and form chains. All the bonds between cations and anions together form a three-dimensional network.

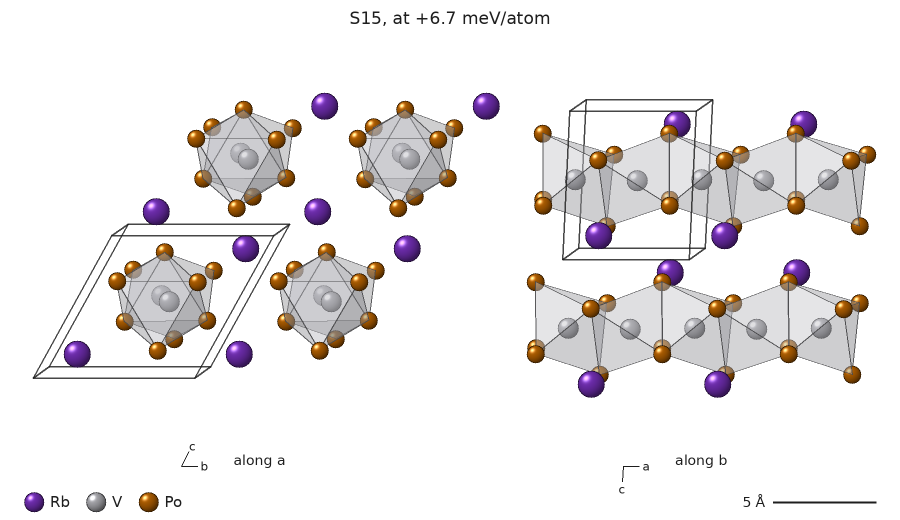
S15, at +6.7 meV/atom, seen along a (left) and along b (right), with its conventional cell outlined. Polyhedra are drawn round V, and the bonds of Rb are left out.

S16, with 20 atoms in the cell that was calculated:
P1; a 8.228, b 9.726, c 12.026, α 113.8, β 90.0, γ 114.9
Rb 0.634 0.270 0.269
Rb 0.756 0.456 0.983
Rb 0.365 0.730 0.531
Rb 0.303 0.545 0.817
V 0.992 0.002 0.042
V 0.000 0.998 0.540
V 0.001 0.001 0.258
V 0.992 0.999 0.757
Po 0.188 0.860 0.100
Po 0.279 0.000 0.400
Po 0.998 0.744 0.819
Po 0.846 0.690 0.550
Po 0.253 0.255 0.981
Po 0.328 0.140 0.700
Po 0.666 0.854 0.108
Po 0.733 0.744 0.317
Po 0.709 0.001 0.901
Po 0.815 0.148 0.693
Po 0.155 0.308 0.251
Po 0.988 0.255 0.483
Rb has 8 or 9 Po at 3.71–4.35 Å; V has 6 Po at 2.73–2.90 Å; V–V contacts of 2.60–2.61 Å; Po–Po contacts of 3.22–3.24 Å.
Volume 39.09 Å³/atom. Energy +6.8 meV/atom.
By those neighbours, the Rb polyhedra share corners, edges and faces with one another and form a three-dimensional network; the V polyhedra share faces with one another and form chains. All the bonds between cations and anions together form a three-dimensional network.

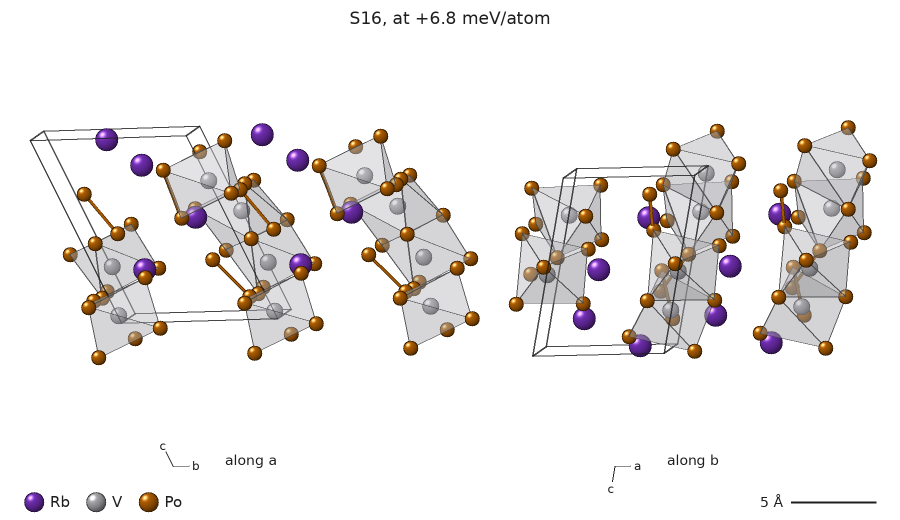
S16, at +6.8 meV/atom, seen along a (left) and along b (right), with its conventional cell outlined. Polyhedra are drawn round V, and the bonds of Rb are left out.

S17, with 25 atoms in the cell that was calculated:
P1; a 7.974, b 8.030, c 17.330, α 100.7, β 90.8, γ 119.7
Rb 0.776 0.484 0.210
Rb 0.878 0.695 0.595
Rb 0.064 0.091 0.018
Rb 0.162 0.253 0.408
Rb 0.306 0.460 0.787
V 0.527 0.020 0.676
V 0.617 0.156 0.845
V 0.426 0.783 0.163
V 0.479 0.889 0.337
V 0.522 0.985 0.491
Po 0.372 0.671 0.588
Po 0.366 0.170 0.595
Po 0.867 0.187 0.606
Po 0.587 0.142 0.001
Po 0.725 0.523 0.941
Po 0.370 0.693 0.011
Po 0.159 0.753 0.409
Po 0.680 0.774 0.415
Po 0.666 0.271 0.408
Po 0.272 0.985 0.219
Po 0.279 0.481 0.223
Po 0.783 0.989 0.220
Po 0.258 0.951 0.786
Po 0.763 0.942 0.792
Po 0.810 0.432 0.760
Rb has 9 to 12 Po at 3.75–4.48 Å; V has 4 to 6 Po at 2.55–3.09 Å; V–V contacts of 2.61–2.87 Å; Po–Po contacts of 3.09–3.20 Å.
Volume 37.60 Å³/atom. Energy +6.8 meV/atom.
By those neighbours, the Rb polyhedra share corners, edges and faces with one another and form a three-dimensional network; the V polyhedra share faces with one another and form isolated groups. All the bonds between cations and anions together form a three-dimensional network.

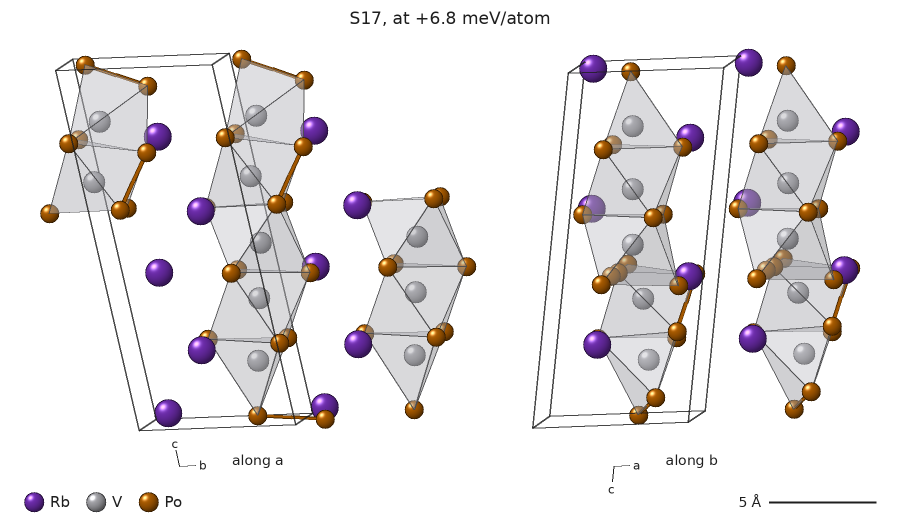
S17, at +6.8 meV/atom, seen along a (left) and along b (right), with its conventional cell outlined. Polyhedra are drawn round V, and the bonds of Rb are left out.

S18, with 30 atoms in the cell that was calculated:
P1; a 6.183, b 7.940, c 21.279, α 100.6, β 90.0, γ 90.1
Rb 0.350 0.892 0.784
Rb 0.851 0.442 0.883
Rb 0.349 0.224 0.450
Rb 0.849 0.775 0.550
Rb 0.351 0.558 0.117
Rb 0.850 0.107 0.217
V 0.100 0.286 0.667
V 0.600 0.953 0.000
V 0.100 0.618 0.333
V 0.597 0.383 0.667
V 0.102 0.049 0.999
V 0.598 0.715 0.333
Po 0.818 0.107 0.719
Po 0.881 0.612 0.719
Po 0.850 0.946 0.892
Po 0.384 0.227 0.947
Po 0.319 0.721 0.947
Po 0.350 0.386 0.775
Po 0.818 0.439 0.386
Po 0.881 0.945 0.386
Po 0.849 0.280 0.559
Po 0.318 0.561 0.614
Po 0.382 0.056 0.614
Po 0.350 0.719 0.442
Po 0.882 0.775 0.053
Po 0.821 0.278 0.053
Po 0.850 0.612 0.225
Po 0.318 0.893 0.281
Po 0.382 0.389 0.280
Po 0.350 0.053 0.108
Rb has 12 Po at 3.73–4.07 Å; V has 6 Po at 2.62–2.97 Å.
Volume 34.23 Å³/atom. Energy +7.2 meV/atom.
By those neighbours, the Rb polyhedra share corners and faces with one another and form a three-dimensional network; the V polyhedra share faces with one another and form chains. All the bonds between cations and anions together form a three-dimensional network.

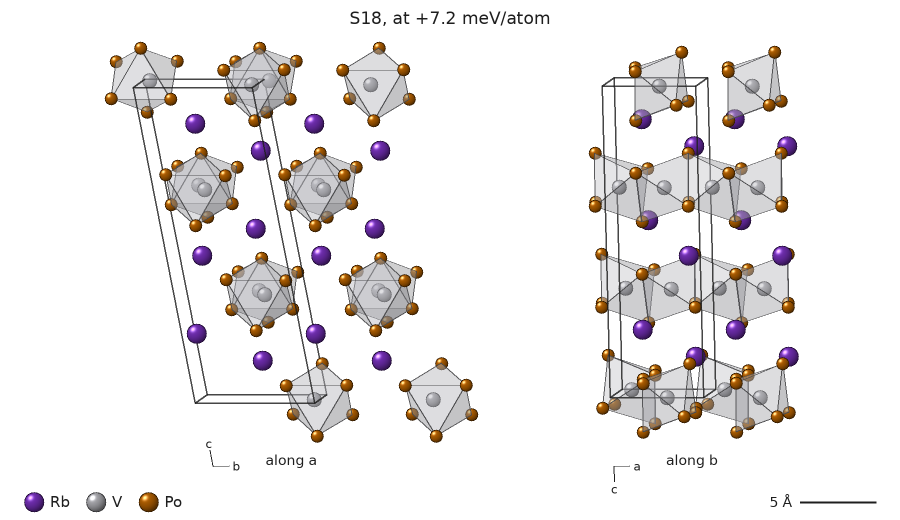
S18, at +7.2 meV/atom, seen along a (left) and along b (right), with its conventional cell outlined. Polyhedra are drawn round V, and the bonds of Rb are left out.

S19, with 25 atoms in the cell that was calculated:
P1; a 7.885, b 7.990, c 17.426, α 102.8, β 90.1, γ 119.5
Rb 0.290 0.535 0.785
Rb 0.162 0.288 0.407
Rb 0.974 0.905 0.998
Rb 0.896 0.749 0.597
Rb 0.761 0.489 0.214
V 0.482 0.930 0.331
V 0.415 0.788 0.149
V 0.648 0.246 0.842
V 0.582 0.127 0.670
V 0.514 0.006 0.488
Po 0.672 0.309 0.410
Po 0.153 0.789 0.403
Po 0.667 0.790 0.405
Po 0.463 0.877 0.997
Po 0.261 0.467 0.019
Po 0.704 0.345 0.996
Po 0.386 0.241 0.593
Po 0.887 0.239 0.590
Po 0.391 0.746 0.593
Po 0.285 0.038 0.788
Po 0.796 0.545 0.783
Po 0.797 0.035 0.785
Po 0.264 0.998 0.212
Po 0.774 0.000 0.215
Po 0.277 0.518 0.230
Rb has 9 to 12 Po at 3.68–4.46 Å; V has 4 to 6 Po at 2.54–3.07 Å; V–V contacts of 2.66–2.91 Å; Po–Po contacts of 2.97 Å.
Volume 36.94 Å³/atom. Energy +7.2 meV/atom.

S20, with 20 atoms in the cell that was calculated:
P1; a 6.182, b 7.936, c 13.949, α 89.9, β 90.0, γ 89.9
Rb 0.250 0.501 0.824
Rb 0.750 0.500 0.175
Rb 0.250 0.000 0.324
Rb 0.751 0.000 0.675
V 0.500 0.547 0.500
V 0.002 0.451 0.501
V 0.000 0.048 0.000
V 0.497 0.951 0.000
Po 0.720 0.249 0.421
Po 0.218 0.746 0.079
Po 0.782 0.752 0.421
Po 0.283 0.247 0.579
Po 0.718 0.253 0.921
Po 0.218 0.753 0.579
Po 0.250 0.501 0.338
Po 0.781 0.748 0.921
Po 0.749 0.001 0.162
Po 0.249 0.002 0.837
Po 0.751 0.500 0.662
Po 0.282 0.251 0.079
Rb has 12 Po at 3.73–4.08 Å; V has 6 Po at 2.62–2.97 Å.
Volume 34.22 Å³/atom. Energy +7.4 meV/atom.

S21, with 20 atoms in the cell that was calculated:
P1; a 6.166, b 8.023, c 13.847, α 89.8, β 90.0, γ 89.9
Rb 0.268 0.493 0.663
Rb 0.731 0.008 0.837
Rb 0.233 0.993 0.163
Rb 0.769 0.507 0.336
V 0.503 0.978 0.525
V 0.997 0.479 0.024
V 0.493 0.522 0.976
V 0.005 0.021 0.476
Po 0.785 0.755 0.586
Po 0.778 0.504 0.835
Po 0.715 0.256 0.086
Po 0.242 0.256 0.918
Po 0.755 0.244 0.581
Po 0.721 0.004 0.335
Po 0.218 0.996 0.666
Po 0.258 0.756 0.418
Po 0.743 0.744 0.081
Po 0.213 0.746 0.914
Po 0.281 0.496 0.165
Po 0.286 0.245 0.415
Rb has 12 Po at 3.78–4.06 Å; V has 6 Po at 2.62–2.96 Å.
Volume 34.25 Å³/atom. Energy +7.5 meV/atom.

S22, with 20 atoms in the cell that was calculated:
P1; a 6.167, b 8.018, c 13.842, α 90.1, β 90.0, γ 90.1
Rb 0.268 0.505 0.837
Rb 0.230 0.995 0.337
Rb 0.729 0.006 0.663
Rb 0.770 0.496 0.163
V 0.006 0.981 0.025
V 0.494 0.521 0.525
V 0.996 0.479 0.475
V 0.504 0.018 0.975
Po 0.759 0.757 0.916
Po 0.742 0.743 0.418
Po 0.214 0.746 0.584
Po 0.285 0.754 0.084
Po 0.261 0.244 0.083
Po 0.240 0.258 0.584
Po 0.714 0.254 0.415
Po 0.784 0.245 0.916
Po 0.218 0.003 0.835
Po 0.280 0.496 0.334
Po 0.778 0.504 0.665
Po 0.721 0.997 0.165
Rb has 12 Po at 3.79–4.04 Å; V has 6 Po at 2.62–2.96 Å.
Volume 34.22 Å³/atom. Energy +7.8 meV/atom.

S23, with 30 atoms in the cell that was calculated:
P1; a 7.821, b 10.268, c 15.343, α 108.4, β 90.1, γ 112.2
Rb 0.828 0.126 0.131
Rb 0.871 0.210 0.524
Rb 0.160 0.788 0.470
Rb 0.235 0.934 0.883
Rb 0.496 0.460 0.789
Rb 0.539 0.543 0.188
V 0.332 0.128 0.323
V 0.203 0.868 0.190
V 0.704 0.875 0.697
V 0.480 0.433 0.471
V 0.041 0.547 0.045
V 0.834 0.133 0.837
Po 0.974 0.939 0.310
Po 0.703 0.370 0.355
Po 0.325 0.118 0.143
Po 0.501 0.939 0.311
Po 0.369 0.206 0.529
Po 0.194 0.368 0.355
Po 0.341 0.631 0.618
Po 0.053 0.071 0.707
Po 0.644 0.753 0.493
Po 0.821 0.629 0.618
Po 0.707 0.881 0.874
Po 0.553 0.072 0.708
Po 0.695 0.319 0.955
Po 0.382 0.734 0.041
Po 0.034 0.531 0.742
Po 0.159 0.317 0.956
Po 0.051 0.568 0.215
Po 0.889 0.735 0.040
Rb has 10 or 12 Po at 3.68–4.41 Å; V has 5 or 6 Po at 2.56–3.05 Å; V–V contacts of 2.61–2.65 Å; Po–Po contacts of 3.13–3.20 Å.
Volume 35.74 Å³/atom. Energy +7.8 meV/atom.

S24, with 60 atoms in the cell that was calculated:
P1; a 10.123, b 14.622, c 15.317, α 96.4, β 103.9, γ 106.1
Rb 0.647 0.199 0.522
Rb 0.841 0.809 0.987
Rb 0.978 0.535 0.178
Rb 0.665 0.146 0.166
Rb 0.814 0.855 0.351
Rb 0.509 0.481 0.310
Rb 0.154 0.199 0.020
Rb 0.332 0.803 0.482
Rb 0.475 0.525 0.683
Rb 0.172 0.131 0.666
Rb 0.338 0.870 0.864
Rb 0.004 0.470 0.813
V 0.459 0.486 0.000
V 0.617 0.353 0.920
V 0.831 0.833 0.646
V 0.882 0.674 0.568
V 0.626 0.155 0.822
V 0.770 0.995 0.786
V 0.040 0.509 0.529
V 0.041 0.311 0.401
V 0.295 0.827 0.151
V 0.444 0.685 0.089
V 0.115 0.168 0.324
V 0.284 0.012 0.282
Po 0.720 0.540 0.935
Po 0.770 0.478 0.567
Po 0.576 0.365 0.094
Po 0.812 0.378 0.367
Po 0.942 0.629 0.407
Po 0.676 0.634 0.147
Po 0.065 0.860 0.588
Po 0.091 0.821 0.239
Po 0.878 0.693 0.749
Po 0.631 0.701 0.501
Po 0.764 0.989 0.591
Po 0.015 0.956 0.823
Po 0.386 0.205 0.281
Po 0.430 0.155 0.911
Po 0.736 0.042 0.948
Po 0.488 0.006 0.687
Po 0.056 0.302 0.226
Po 0.851 0.303 0.968
Po 0.234 0.510 0.435
Po 0.251 0.487 0.074
Po 0.079 0.355 0.596
Po 0.320 0.350 0.852
Po 0.426 0.636 0.907
Po 0.168 0.653 0.666
Po 0.563 0.875 0.109
Po 0.612 0.803 0.740
Po 0.382 0.698 0.256
Po 0.154 0.694 0.004
Po 0.259 0.987 0.089
Po 0.509 0.958 0.324
Po 0.883 0.187 0.772
Po 0.897 0.127 0.401
Po 0.235 0.050 0.443
Po 0.990 0.017 0.183
Po 0.577 0.300 0.735
Po 0.317 0.303 0.475
Rb has 12 Po at 3.69–4.46 Å; V has 6 Po at 2.58–3.04 Å; V–V contacts of 2.66–2.73 Å.
Volume 34.58 Å³/atom. Energy +7.9 meV/atom.

S25, with 60 atoms in the cell that was calculated:
P1; a 12.955, b 14.287, c 14.818, α 118.2, β 105.1, γ 90.2
Rb 0.140 0.731 0.076
Rb 0.445 0.086 0.361
Rb 0.846 0.267 0.920
Rb 0.531 0.916 0.650
Rb 0.817 0.645 0.718
Rb 0.163 0.351 0.267
Rb 0.638 0.749 0.075
Rb 0.951 0.082 0.344
Rb 0.363 0.270 0.927
Rb 0.053 0.922 0.645
Rb 0.315 0.661 0.738
Rb 0.689 0.347 0.266
V 0.482 0.042 0.078
V 0.761 0.942 0.928
V 0.788 0.332 0.667
V 0.549 0.336 0.670
V 0.203 0.667 0.331
V 0.442 0.666 0.330
V 0.016 0.000 0.980
V 0.224 0.020 0.014
V 0.290 0.335 0.669
V 0.048 0.335 0.669
V 0.701 0.671 0.331
V 0.941 0.669 0.329
Po 0.599 0.789 0.830
Po 0.393 0.208 0.171
Po 0.369 0.882 0.065
Po 0.147 0.050 0.176
Po 0.612 0.097 0.971
Po 0.836 0.945 0.784
Po 0.580 0.837 0.359
Po 0.333 0.839 0.365
Po 0.521 0.535 0.160
Po 0.271 0.525 0.160
Po 0.613 0.635 0.466
Po 0.364 0.630 0.469
Po 0.626 0.364 0.526
Po 0.378 0.370 0.533
Po 0.720 0.476 0.837
Po 0.470 0.472 0.838
Po 0.658 0.161 0.637
Po 0.410 0.167 0.642
Po 0.103 0.832 0.857
Po 0.870 0.144 0.097
Po 0.894 0.849 0.014
Po 0.656 0.056 0.218
Po 0.111 0.151 0.955
Po 0.364 0.983 0.866
Po 0.081 0.837 0.358
Po 0.832 0.843 0.365
Po 0.021 0.534 0.160
Po 0.769 0.534 0.156
Po 0.113 0.635 0.467
Po 0.864 0.636 0.469
Po 0.128 0.371 0.531
Po 0.877 0.363 0.529
Po 0.220 0.474 0.840
Po 0.968 0.468 0.836
Po 0.158 0.164 0.636
Po 0.909 0.164 0.639
Rb has 10 Po at 3.71–4.29 Å; V has 5 or 6 Po at 2.57–3.06 Å; V–V contacts of 2.60 Å; Po–Po contacts of 3.22–3.24 Å.
Volume 38.48 Å³/atom. Energy +8.0 meV/atom.

S26, with 20 atoms in the cell that was calculated:
P1; a 6.181, b 7.968, c 13.891, α 90.1, β 90.0, γ 90.2
Rb 0.752 0.500 0.830
Rb 0.253 0.501 0.170
Rb 0.733 0.993 0.331
Rb 0.232 0.007 0.670
V 0.997 0.952 0.997
V 0.492 0.471 0.478
V 0.494 0.047 0.003
V 0.989 0.528 0.522
Po 0.245 0.746 0.420
Po 0.707 0.749 0.582
Po 0.778 0.251 0.082
Po 0.240 0.002 0.163
Po 0.771 0.495 0.335
Po 0.739 0.000 0.838
Po 0.215 0.250 0.920
Po 0.743 0.254 0.581
Po 0.278 0.749 0.918
Po 0.717 0.749 0.080
Po 0.207 0.251 0.417
Po 0.269 0.505 0.664
Rb has 12 Po at 3.70–4.06 Å; V has 6 Po at 2.61–2.98 Å.
Volume 34.21 Å³/atom. Energy +8.0 meV/atom.

S27, with 10 atoms in the cell that was calculated:
P1; a 6.532, b 7.404, c 7.668, α 87.7, β 87.0, γ 78.5
Rb 0.797 0.749 0.107
Rb 0.204 0.250 0.892
V 0.064 0.790 0.582
V 0.935 0.210 0.418
Po 0.322 0.727 0.830
Po 0.780 0.563 0.595
Po 0.219 0.439 0.404
Po 0.754 0.059 0.683
Po 0.245 0.942 0.317
Po 0.679 0.272 0.170
Rb has 10 Po at 3.77–4.24 Å; V has 5 Po at 2.57–2.96 Å; Po–Po contacts of 3.14 Å.
Volume 36.27 Å³/atom. Energy +8.1 meV/atom.

S28, with 10 atoms in the cell that was calculated:
P1; a 6.191, b 7.927, c 8.011, α 60.4, β 90.0, γ 89.9
Rb 0.656 0.826 0.851
Rb 0.156 0.175 0.148
V 0.903 0.452 0.498
V 0.406 0.547 0.503
Po 0.157 0.660 0.176
Po 0.123 0.675 0.657
Po 0.185 0.168 0.658
Po 0.657 0.339 0.826
Po 0.621 0.326 0.342
Po 0.686 0.832 0.341
Rb has 12 Po at 3.74–4.07 Å; V has 6 Po at 2.62–2.97 Å.
Volume 34.17 Å³/atom. Energy +8.3 meV/atom.

S47, with 30 atoms in the cell that was calculated:
P1; a 10.429, b 10.470, c 10.484, α 93.1, β 93.2, γ 93.1
Rb 0.788 0.472 0.087
Rb 0.592 0.976 0.284
Rb 0.093 0.775 0.479
Rb 0.983 0.276 0.581
Rb 0.483 0.080 0.784
Rb 0.289 0.578 0.980
V 0.687 0.675 0.685
V 0.547 0.534 0.546
V 0.024 0.010 0.021
V 0.883 0.871 0.880
V 0.357 0.344 0.352
V 0.216 0.203 0.211
Po 0.884 0.826 0.134
Po 0.121 0.443 0.281
Po 0.734 0.677 0.432
Po 0.387 0.613 0.336
Po 0.235 0.937 0.185
Po 0.628 0.775 0.940
Po 0.289 0.109 0.451
Po 0.434 0.724 0.683
Po 0.138 0.873 0.834
Po 0.787 0.930 0.625
Po 0.627 0.330 0.382
Po 0.948 0.177 0.227
Po 0.690 0.423 0.733
Po 0.840 0.126 0.878
Po 0.454 0.276 0.116
Po 0.188 0.221 0.944
Po 0.946 0.617 0.784
Po 0.338 0.374 0.621
Rb has 10 Po at 3.78–4.34 Å; V has 6 Po at 2.71–2.94 Å; V–V contacts of 2.39–2.41 Å; Po–Po contacts of 3.21–3.23 Å.
Volume 37.98 Å³/atom. Energy +10.5 meV/atom.
By those neighbours, the Rb polyhedra share corners, edges and faces with one another and form a three-dimensional network; the V polyhedra share faces with one another and form chains. All the bonds between cations and anions together form a three-dimensional network.

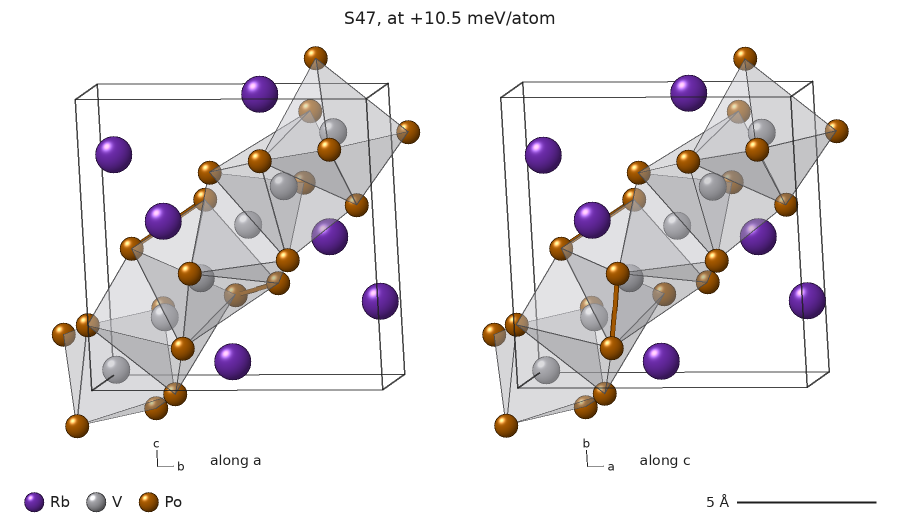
S47, at +10.5 meV/atom, seen along a (left) and along c (right), with its conventional cell outlined. Polyhedra are drawn round V, and the bonds of Rb are left out.

S50, with 40 atoms in the cell that was calculated:
P1; a 8.173, b 11.924, c 14.309, α 89.9, β 89.4, γ 89.9
Rb 0.469 0.624 0.393
Rb 0.508 0.123 0.385
Rb 0.991 0.876 0.543
Rb 0.991 0.371 0.543
Rb 0.967 0.124 0.893
Rb 0.006 0.623 0.884
Rb 0.491 0.376 0.043
Rb 0.491 0.871 0.043
V 0.441 0.736 0.714
V 0.547 0.237 0.726
V 0.944 0.011 0.214
V 0.546 0.010 0.729
V 0.944 0.236 0.213
V 0.048 0.737 0.227
V 0.442 0.511 0.716
V 0.049 0.510 0.229
Po 0.289 0.123 0.635
Po 0.489 0.883 0.562
Po 0.198 0.123 0.125
Po 0.491 0.365 0.561
Po 0.968 0.124 0.379
Po 0.744 0.849 0.288
Po 0.003 0.625 0.390
Po 0.737 0.849 0.794
Po 0.239 0.898 0.293
Po 0.242 0.898 0.789
Po 0.788 0.122 0.642
Po 0.697 0.124 0.135
Po 0.790 0.623 0.136
Po 0.991 0.384 0.061
Po 0.697 0.623 0.626
Po 0.991 0.864 0.061
Po 0.466 0.624 0.880
Po 0.243 0.348 0.789
Po 0.502 0.125 0.889
Po 0.239 0.349 0.294
Po 0.738 0.398 0.793
Po 0.744 0.398 0.289
Po 0.289 0.623 0.143
Po 0.196 0.623 0.636
Rb has 11 or 12 Po at 3.65–4.51 Å (uncounted ones from 4.50); V has 6 Po at 2.65–3.00 Å; V–V contacts of 2.68–2.71 Å.
Volume 34.86 Å³/atom. Energy +11.0 meV/atom.
By those neighbours, the Rb polyhedra share corners and faces with one another and form a three-dimensional network; the V polyhedra share faces with one another and form chains. All the bonds between cations and anions together form a three-dimensional network.

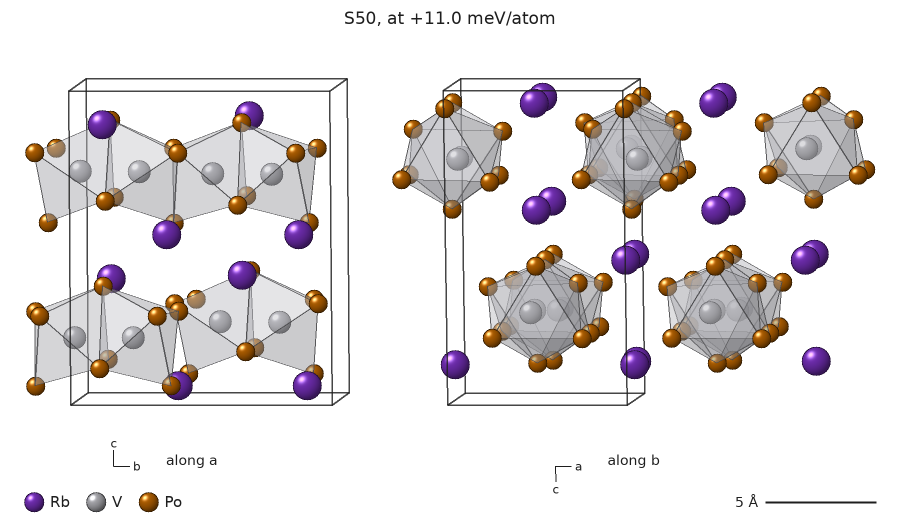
S50, at +11.0 meV/atom, seen along a (left) and along b (right), with its conventional cell outlined. Polyhedra are drawn round V, and the bonds of Rb are left out.

The lowest state's formation energy from the elements is -0.401 eV per atom. It lies at +13.2 meV/atom against the lowest mixture of the competing phases that were tried. At 0 K in this potential, RbVPo3 is unstable against decomposition into Po, RbPo2 and V. In this potential, at 100, 200, 300, 450, 600, 750 and 900 K RbVPo3 is unstable, and would split into Po, RbPo2 and V.
